# The orderings of Sr5Ti9Hg3PbO27 on framework F1

The nominal charges in Sr5Ti9Hg3PbO27 are Sr +2, Ti +4, Hg +2, Pb +2 and O -2. This lists ways in which its elements can be arranged on one framework, each relaxed, atoms and cell together. These energies come from a learned interatomic potential, not from DFT, and are for static structures at zero pressure.

Framework F1 was taken from state S1. In its cell of 45 atoms, Sr, Hg and Pb share sites, which gives 504 arrangements. With the shared sites taken as alike it has space group P1, and 1 symmetry operations map the cell on itself. Symmetry leaves 504 distinct ones, and all were relaxed.

The mean cell, in Å and degrees: a 5.458, b 9.504, c 11.674, α 66.2, β 90.0, γ 73.2
Its other atoms, in fractional coordinates:
Ti 0.506 0.494 0.673
Ti 0.833 0.826 0.562
Ti 0.172 0.158 0.452
Ti 0.505 0.491 0.341
Ti 0.838 0.825 0.229
Ti 0.171 0.158 0.118
Ti 0.507 0.491 0.007
Ti 0.839 0.826 0.896
Ti 0.167 0.160 0.785
O 0.960 0.022 0.167
O 0.853 0.356 0.717
O 0.152 0.168 0.942
O 0.359 0.323 0.049
O 0.142 0.648 0.608
O 0.496 0.508 0.829
O 0.657 0.675 0.948
O 0.521 0.026 0.496
O 0.846 0.834 0.720
O 0.976 0.014 0.825
O 0.809 0.313 0.384
O 0.148 0.170 0.608
O 0.370 0.320 0.727
O 0.185 0.690 0.279
O 0.531 0.502 0.498
O 0.616 0.694 0.607
O 0.479 0.985 0.161
O 0.800 0.838 0.385
O 0.043 0.981 0.496
O 0.844 0.349 0.051
O 0.192 0.175 0.273
O 0.287 0.360 0.390
O 0.162 0.667 0.940
O 0.475 0.501 0.165
O 0.704 0.650 0.270
O 0.489 0.995 0.832
O 0.856 0.841 0.052
The shared sites:
1 0.669 0.161 0.949
2 0.007 0.494 0.839
3 0.335 0.827 0.729
4 0.668 0.160 0.618
5 0.004 0.494 0.506
6 0.336 0.826 0.395
7 0.670 0.160 0.283
8 0.005 0.491 0.173
9 0.340 0.825 0.061

Each line gives the elements on the shared sites in that order, the space group before relaxing if it isn't P1, the number of arrangements that symmetry makes the same as this one, the relaxed volume in Å³/atom, and the energy in meV per atom above the lowest state of Sr5Ti9Hg3PbO27 that the search found. These are the 100 lowest of the 504, in no order.

Sr Sr Sr Sr Hg Hg Hg Sr Pb, ×1, 11.69, +0.6
Hg Hg Sr Hg Pb Sr Sr Sr Sr, ×1, 11.70, +1.5
Sr Hg Hg Sr Hg Sr Sr Pb Sr, ×1, 11.70, +1.5
Pb Sr Sr Hg Hg Hg Sr Sr Sr, ×1, 11.69, +0.8
Sr Sr Hg Hg Hg Sr Sr Pb Sr, ×1, 11.69, +0.9
Sr Sr Sr Hg Hg Hg Sr Pb Sr, ×1, 11.69, +0.6
Hg Sr Sr Sr Hg Hg Sr Sr Pb, ×1, 11.70, +1.0
Hg Hg Hg Sr Sr Sr Pb Sr Sr, ×1, 11.69, +0.8
Pb Sr Hg Hg Hg Sr Sr Sr Sr, ×1, 11.68, +1.1
Hg Sr Sr Sr Sr Sr Pb Hg Hg, ×1, 11.68, +0.7
Hg Sr Sr Sr Pb Sr Hg Hg Sr, ×1, 11.70, +1.6
Sr Sr Hg Hg Sr Sr Pb Hg Sr, ×1, 11.70, +1.0
Sr Sr Sr Sr Hg Hg Sr Hg Pb, ×1, 11.70, +1.5
Sr Sr Sr Hg Hg Hg Pb Sr Sr, ×1, 11.69, 0.0
Hg Pb Sr Sr Sr Sr Hg Hg Sr, ×1, 11.71, +1.5
Hg Hg Hg Sr Sr Sr Sr Pb Sr, ×1, 11.68, +1.1
Sr Hg Hg Hg Sr Sr Sr Sr Pb, ×1, 11.68, +1.1
Sr Sr Sr Sr Sr Hg Hg Hg Pb, ×1, 11.69, 0.0
Pb Sr Sr Sr Sr Sr Hg Hg Hg, ×1, 11.69, 0.0
Hg Sr Sr Pb Sr Sr Hg Hg Sr, ×1, 11.71, +1.5
Sr Sr Sr Hg Hg Pb Hg Sr Sr, ×1, 11.70, +1.4
Sr Sr Pb Sr Sr Hg Hg Sr Hg, ×1, 11.70, +1.5
Pb Hg Sr Sr Sr Hg Hg Sr Sr, ×1, 11.70, +1.0
Sr Sr Hg Hg Hg Sr Pb Sr Sr, ×1, 11.69, +0.6
Sr Pb Sr Sr Sr Sr Hg Hg Hg, ×1, 11.69, +0.6
Sr Sr Sr Pb Sr Sr Hg Hg Hg, ×1, 11.69, +0.8
Hg Hg Sr Hg Sr Sr Sr Pb Sr, ×1, 11.70, +1.6
Sr Hg Sr Pb Sr Hg Hg Sr Sr, ×1, 11.70, +1.3
Hg Pb Sr Sr Sr Sr Sr Hg Hg, ×1, 11.69, 0.0
Hg Hg Pb Sr Sr Sr Sr Sr Hg, ×1, 11.69, 0.0
Sr Sr Hg Hg Sr Hg Sr Sr Pb, ×1, 11.70, +1.5
Sr Hg Pb Sr Sr Sr Sr Hg Hg, ×1, 11.71, +1.6
Hg Sr Sr Pb Sr Sr Sr Hg Hg, ×1, 11.69, +0.9
Sr Sr Pb Sr Sr Hg Hg Hg Sr, ×1, 11.69, +0.8
Sr Pb Sr Hg Hg Hg Sr Sr Sr, ×1, 11.68, +1.1
Sr Hg Sr Sr Sr Pb Sr Hg Hg, ×1, 11.70, +1.6
Pb Sr Sr Sr Hg Sr Hg Hg Sr, ×1, 11.68, +1.6
Sr Hg Hg Hg Sr Pb Sr Sr Sr, ×1, 11.69, +0.6
Hg Sr Pb Sr Hg Hg Sr Sr Sr, ×1, 11.70, +1.3
Hg Hg Hg Sr Pb Sr Sr Sr Sr, ×1, 11.69, +0.6
Hg Hg Sr Sr Sr Pb Sr Sr Hg, ×1, 11.69, +0.8
Hg Sr Sr Sr Pb Sr Sr Hg Hg, ×1, 11.69, +0.8
Sr Hg Hg Pb Hg Sr Sr Sr Sr, ×1, 11.70, +1.4
Sr Sr Sr Sr Pb Sr Hg Hg Hg, ×1, 11.68, +1.1
Sr Sr Hg Sr Hg Hg Sr Pb Sr, ×1, 11.68, +1.6
Hg Hg Sr Hg Sr Sr Pb Sr Sr, ×1, 11.70, +1.4
Sr Sr Pb Sr Hg Hg Hg Sr Sr, ×1, 11.68, +1.1
Sr Pb Hg Hg Hg Sr Sr Sr Sr, ×1, 11.68, +0.7
Sr Sr Sr Pb Sr Hg Hg Hg Sr, ×1, 11.68, +1.1
Hg Sr Pb Sr Sr Sr Sr Hg Hg, ×1, 11.69, +0.6
Hg Hg Sr Pb Sr Sr Sr Sr Hg, ×1, 11.70, +0.6
Hg Sr Sr Sr Sr Sr Hg Hg Pb, ×1, 11.70, +1.4
Pb Sr Sr Sr Sr Hg Hg Sr Hg, ×1, 11.70, +1.5
Sr Pb Sr Sr Sr Hg Hg Hg Sr, ×1, 11.69, +0.9
Sr Hg Pb Sr Sr Hg Hg Sr Sr, ×1, 11.70, +1.0
Sr Hg Hg Sr Hg Pb Sr Sr Sr, ×1, 11.70, +1.5
Sr Sr Sr Sr Sr Hg Hg Pb Hg, ×1, 11.70, +1.4
Pb Sr Sr Sr Sr Hg Sr Hg Hg, ×1, 11.69, +1.6
Sr Sr Pb Sr Sr Sr Hg Hg Hg, ×1, 11.69, +0.9
Pb Sr Hg Hg Sr Hg Sr Sr Sr, ×1, 11.70, +1.6
Sr Sr Hg Hg Hg Pb Sr Sr Sr, ×1, 11.69, 0.0
Hg Sr Pb Sr Sr Sr Hg Sr Hg, ×1, 11.68, +1.6
Sr Sr Sr Pb Hg Hg Hg Sr Sr, ×1, 11.68, +0.7
Sr Sr Sr Sr Sr Pb Hg Hg Hg, ×1, 11.68, +0.7
Sr Sr Sr Hg Hg Sr Hg Pb Sr, ×1, 11.70, +1.5
Sr Pb Sr Sr Hg Hg Hg Sr Sr, ×1, 11.69, +0.8
Sr Pb Sr Hg Hg Sr Sr Sr Hg, ×1, 11.70, +1.3
Sr Pb Sr Sr Hg Hg Sr Hg Sr, ×1, 11.70, +1.5
Sr Sr Pb Hg Hg Hg Sr Sr Sr, ×1, 11.68, +0.7
Pb Sr Sr Hg Hg Sr Hg Sr Sr, ×1, 11.70, +1.4
Sr Hg Sr Sr Pb Sr Sr Hg Hg, ×1, 11.71, +1.5
Sr Hg Hg Hg Pb Sr Sr Sr Sr, ×1, 11.69, 0.0
Sr Sr Sr Sr Pb Hg Hg Hg Sr, ×1, 11.68, +0.7
Hg Hg Hg Sr Sr Pb Sr Sr Sr, ×1, 11.69, +0.9
Sr Sr Hg Hg Sr Hg Pb Sr Sr, ×1, 11.70, +1.5
Hg Hg Sr Sr Pb Sr Sr Sr Hg, ×1, 11.69, +0.9
Hg Pb Sr Sr Hg Hg Sr Sr Sr, ×1, 11.70, +1.0
Hg Sr Sr Sr Sr Pb Sr Hg Hg, ×1, 11.68, +1.1
Hg Hg Sr Sr Sr Sr Pb Sr Hg, ×1, 11.68, +1.1
Sr Sr Hg Hg Pb Hg Sr Sr Sr, ×1, 11.69, +1.4
Pb Sr Sr Sr Hg Hg Hg Sr Sr, ×1, 11.69, +0.9
Sr Sr Sr Hg Hg Hg Sr Sr Pb, ×1, 11.69, +0.9
Sr Hg Hg Hg Sr Sr Pb Sr Sr, ×1, 11.69, +0.9
Sr Sr Hg Hg Hg Sr Sr Sr Pb, ×1, 11.69, +0.8
Sr Hg Hg Sr Hg Sr Sr Sr Pb, ×1, 11.70, +1.6
Sr Sr Sr Sr Hg Hg Hg Pb Sr, ×1, 11.69, 0.0
Sr Sr Sr Hg Hg Sr Sr Pb Hg, ×1, 11.70, +1.0
Pb Hg Sr Sr Sr Sr Sr Hg Hg, ×1, 11.70, +1.4
Hg Hg Sr Pb Sr Sr Sr Hg Sr, ×1, 11.68, +1.6
Pb Hg Hg Hg Sr Sr Sr Sr Sr, ×1, 11.68, +0.7
Pb Sr Sr Sr Sr Hg Hg Hg Sr, ×1, 11.70, +0.6
Hg Sr Hg Pb Sr Sr Sr Sr Hg, ×1, 11.70, +1.5
Hg Hg Pb Hg Sr Sr Sr Sr Sr, ×1, 11.70, +1.4
Sr Sr Sr Hg Sr Hg Hg Sr Pb, ×1, 11.68, +1.6
Sr Sr Sr Sr Hg Hg Pb Hg Sr, ×1, 11.69, +1.5
Hg Hg Sr Sr Sr Sr Sr Pb Hg, ×1, 11.68, +0.7
Sr Pb Sr Sr Sr Hg Sr Hg Hg, ×1, 11.68, +1.6
Hg Sr Sr Sr Hg Hg Pb Sr Sr, ×1, 11.70, +1.2
Sr Hg Hg Hg Sr Sr Sr Pb Sr, ×1, 11.69, +0.8
Hg Hg Hg Sr Sr Sr Sr Sr Pb, ×1, 11.68, +0.7

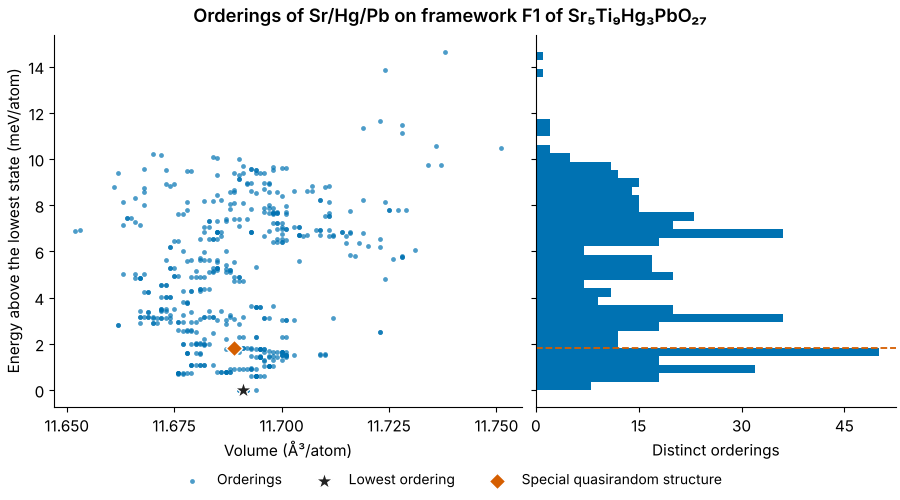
The 504 distinct orderings of Sr/Hg/Pb in the 45-atom cell of framework F1 lie from 0.0 to +14.6 meV/atom once relaxed. The special quasirandom structure lies at +1.8. The mean over all arrangements is +4.8.
